# The orderings of SrCoCu3O4 on framework F3

The nominal charges in SrCoCu3O4 are Sr +2, Co +3, Cu +1 and O -2. This lists ways in which its elements can be arranged on one framework, each relaxed, atoms and cell together. These energies come from a learned interatomic potential, not from DFT, and are for static structures at zero pressure.

Framework F3 was taken from state S56. In its cell of 36 atoms, Co and Cu share sites, which gives 1820 arrangements. With the shared sites taken as alike it has space group P-1, and 2 symmetry operations map the cell on itself. Symmetry leaves 936 distinct ones, and all were relaxed.

The mean cell, in Å and degrees: a 7.595, b 7.872, c 8.236, α 90.8, β 89.9, γ 90.7
Its other atoms, in fractional coordinates:
Sr 0.742 0.747 0.238
Sr 0.246 0.751 0.271
Sr 0.756 0.251 0.730
Sr 0.260 0.256 0.759
O 0.858 0.463 0.190
O 0.354 0.466 0.313
O 0.017 0.746 0.048
O 0.511 0.748 0.461
O 0.204 0.044 0.267
O 0.664 0.037 0.182
O 0.475 0.749 0.049
O 0.973 0.763 0.462
O 0.774 0.953 0.736
O 0.339 0.967 0.816
O 0.023 0.235 0.544
O 0.526 0.258 0.951
O 0.150 0.541 0.812
O 0.642 0.536 0.691
O 0.491 0.252 0.541
O 0.986 0.256 0.949
The shared sites:
1 0.753 0.734 0.623
2 0.242 0.757 0.873
3 0.906 0.858 0.889
4 0.451 0.874 0.637
5 0.003 0.501 0.000
6 0.499 0.500 0.501
7 0.554 0.626 0.879
8 0.060 0.644 0.632
9 0.761 0.249 0.128
10 0.248 0.248 0.361
11 0.942 0.358 0.372
12 0.441 0.370 0.128
13 0.996 0.999 0.501
14 0.503 0.001 0.998
15 0.564 0.132 0.365
16 0.084 0.131 0.103

Each line gives the elements on the shared sites in that order, the space group before relaxing if it isn't P1, the number of arrangements that symmetry makes the same as this one, the relaxed volume in Å³/atom, and the energy in meV per atom above the lowest state of SrCoCu3O4 that the search found. These are the 100 lowest of the 936, in no order.

Cu Cu Cu Cu Cu Cu Cu Cu Co Co Cu Cu Cu Co Cu Co, ×2, 13.43, +43.6
Co Co Cu Cu Cu Co Cu Cu Cu Cu Co Cu Cu Cu Cu Cu, ×2, 13.69, +42.3
Cu Cu Cu Cu Co Cu Cu Co Cu Co Cu Co Cu Cu Cu Cu, ×2, 13.30, +46.1
Co Cu Cu Cu Cu Cu Cu Cu Cu Co Cu Cu Cu Co Co Cu, ×2, 13.54, +47.6
Cu Co Cu Cu Cu Co Cu Cu Co Co Cu Cu Cu Cu Cu Cu, ×2, 13.58, +16.4
Cu Co Cu Cu Cu Co Cu Cu Co Cu Cu Cu Co Cu Cu Cu, P-1, ×1, 13.71, +25.1
Co Co Cu Cu Cu Cu Cu Cu Cu Cu Cu Cu Cu Co Co Cu, ×2, 13.68, +44.2
Co Co Cu Cu Cu Cu Cu Cu Cu Co Cu Cu Co Cu Cu Cu, ×2, 13.62, +17.0
Cu Co Cu Cu Co Cu Cu Cu Cu Co Cu Cu Co Cu Cu Cu, ×2, 13.58, +32.9
Cu Co Cu Cu Cu Cu Co Cu Co Co Cu Cu Cu Cu Cu Cu, ×2, 13.63, +33.1
Co Co Cu Cu Cu Cu Cu Co Cu Cu Cu Co Cu Cu Cu Cu, ×2, 13.36, +38.3
Co Co Cu Cu Cu Co Co Cu Cu Cu Cu Cu Cu Cu Cu Cu, ×2, 13.59, +41.6
Co Co Cu Cu Co Cu Cu Cu Cu Cu Cu Cu Co Cu Cu Cu, ×2, 13.61, +32.4
Co Co Cu Cu Cu Cu Co Cu Cu Cu Co Cu Cu Cu Cu Cu, ×2, 13.35, +38.3
Cu Co Cu Cu Co Co Cu Cu Co Cu Cu Cu Cu Cu Cu Cu, P-1, ×1, 13.55, +30.9
Co Co Cu Cu Co Cu Cu Cu Cu Co Cu Cu Cu Cu Cu Cu, ×2, 13.59, +29.6
Co Cu Cu Cu Co Cu Cu Cu Cu Co Cu Cu Co Cu Cu Cu, ×1, 13.62, +31.6
Co Co Cu Cu Cu Cu Cu Cu Cu Cu Cu Co Cu Co Cu Cu, ×2, 13.70, +40.6
Cu Co Cu Cu Cu Cu Cu Cu Cu Co Cu Co Cu Co Cu Cu, ×2, 13.66, +37.1
Co Co Cu Cu Cu Cu Co Cu Cu Co Cu Cu Cu Cu Cu Cu, ×2, 13.59, +35.7
Cu Co Cu Cu Cu Co Co Cu Co Cu Cu Cu Cu Cu Cu Cu, ×2, 13.62, +48.0
Cu Co Cu Cu Co Co Cu Cu Cu Cu Cu Cu Co Cu Cu Cu, ×2, 13.76, +36.4
Cu Co Cu Cu Co Cu Cu Cu Co Cu Cu Cu Co Cu Cu Cu, P-1, ×1, 13.57, +33.5
Co Cu Cu Cu Co Co Cu Cu Cu Co Cu Cu Cu Cu Cu Cu, ×1, 13.57, +45.7
Cu Co Cu Cu Cu Co Cu Co Cu Cu Cu Co Cu Cu Cu Cu, ×2, 13.29, +43.3
Co Co Cu Cu Co Co Cu Cu Cu Cu Cu Cu Cu Cu Cu Cu, ×2, 13.63, +30.0
Cu Co Cu Cu Co Cu Cu Cu Co Co Cu Cu Cu Cu Cu Cu, ×2, 13.56, +17.2
Cu Cu Cu Cu Co Co Cu Cu Cu Co Cu Cu Co Cu Cu Cu, ×2, 13.68, +43.8
Cu Co Cu Cu Co Co Cu Cu Cu Co Cu Cu Cu Cu Cu Cu, ×2, 13.56, +31.6
Co Co Cu Cu Co Cu Cu Cu Cu Cu Co Cu Cu Cu Cu Cu, ×2, 13.67, +43.6
Co Co Cu Cu Cu Cu Co Cu Cu Cu Cu Cu Co Cu Cu Cu, ×2, 13.55, +43.3
Co Co Cu Cu Cu Cu Cu Cu Co Co Cu Cu Cu Cu Cu Cu, ×1, 13.60, +13.0
Co Co Cu Cu Cu Co Cu Cu Cu Co Cu Cu Cu Cu Cu Cu, ×2, 13.58, +31.1
Co Cu Cu Cu Cu Co Cu Cu Cu Co Cu Cu Co Cu Cu Cu, ×1, 13.57, +34.3
Cu Cu Cu Cu Cu Cu Cu Cu Co Co Cu Cu Cu Co Co Cu, ×2, 13.54, +46.0
Co Co Cu Cu Cu Co Cu Cu Cu Cu Cu Cu Co Cu Cu Cu, ×2, 13.64, +32.3
Cu Co Cu Cu Cu Cu Cu Cu Cu Co Cu Cu Cu Co Cu Co, ×2, 13.34, +48.2
Cu Co Cu Cu Cu Cu Cu Cu Co Co Cu Cu Co Cu Cu Cu, ×2, 13.62, +16.6
Co Co Cu Cu Cu Cu Cu Cu Cu Cu Co Cu Co Cu Cu Cu, ×2, 13.68, +44.9
Cu Co Cu Cu Cu Co Cu Cu Cu Co Cu Cu Co Cu Cu Cu, ×2, 13.58, +32.9
Cu Co Cu Cu Co Cu Cu Cu Cu Co Cu Cu Cu Cu Co Cu, ×2, 13.58, +45.6
Cu Co Cu Cu Co Cu Cu Cu Cu Cu Cu Cu Co Co Cu Cu, ×2, 13.72, +41.4
Co Co Cu Cu Co Cu Cu Co Cu Cu Cu Cu Cu Cu Cu Cu, ×2, 13.59, +41.6
Co Co Cu Cu Co Cu Cu Cu Cu Cu Cu Cu Cu Cu Co Cu, ×2, 13.69, +42.4
Co Co Cu Cu Cu Cu Cu Cu Cu Cu Cu Co Co Cu Cu Cu, ×2, 13.69, +44.7
Co Cu Cu Cu Co Cu Cu Cu Cu Co Cu Cu Cu Co Cu Cu, ×1, 13.49, +39.1
Co Co Co Cu Cu Cu Cu Cu Cu Cu Cu Cu Cu Cu Co Cu, ×2, 13.36, +38.3
Co Co Cu Cu Cu Cu Cu Cu Cu Co Cu Co Cu Cu Cu Cu, ×2, 13.67, +42.4
Co Co Cu Cu Co Cu Cu Cu Cu Cu Cu Cu Cu Co Cu Cu, ×2, 13.63, +32.3
Cu Cu Cu Cu Co Cu Cu Cu Cu Co Cu Cu Co Co Cu Cu, ×2, 13.76, +36.4
Cu Co Cu Cu Co Cu Cu Cu Cu Co Cu Cu Cu Co Cu Cu, ×2, 13.58, +33.0
Cu Co Co Cu Cu Cu Cu Cu Cu Co Cu Cu Cu Co Cu Cu, ×2, 13.47, +45.5
Cu Co Cu Co Cu Cu Cu Cu Cu Co Cu Cu Cu Cu Cu Co, ×2, 13.25, +41.8
Cu Co Cu Cu Cu Co Cu Cu Co Cu Cu Cu Cu Co Cu Cu, P-1, ×1, 13.61, +31.6
Co Co Cu Cu Cu Cu Cu Cu Cu Cu Cu Cu Co Cu Co Cu, ×2, 13.69, +44.8
Co Co Cu Cu Cu Cu Cu Cu Cu Co Cu Cu Cu Co Cu Cu, ×2, 13.53, +22.9
Co Co Cu Cu Co Cu Cu Cu Cu Cu Cu Co Cu Cu Cu Cu, ×2, 13.69, +42.3
Co Cu Cu Cu Cu Cu Cu Cu Cu Co Cu Cu Co Co Cu Cu, ×1, 13.63, +33.4
Co Cu Cu Cu Cu Cu Cu Cu Co Co Cu Cu Cu Cu Cu Co, ×2, 13.44, +37.5
Co Co Cu Cu Cu Cu Cu Cu Co Cu Cu Cu Cu Cu Cu Co, ×2, 13.61, +46.2
Cu Co Cu Cu Cu Co Cu Cu Co Cu Cu Cu Cu Cu Co Cu, ×2, 13.64, +47.7
Co Co Cu Cu Cu Cu Cu Cu Cu Cu Cu Cu Co Co Cu Cu, ×2, 13.64, +33.0
Co Co Cu Cu Cu Cu Cu Cu Cu Co Cu Cu Cu Cu Co Cu, ×2, 13.59, +37.4
Cu Co Cu Cu Cu Co Cu Cu Cu Co Cu Cu Cu Cu Cu Co, ×2, 13.63, +47.9
Cu Co Cu Cu Cu Cu Cu Cu Co Co Cu Cu Cu Cu Cu Co, ×2, 13.52, +43.0
Cu Cu Cu Cu Cu Cu Cu Cu Co Co Cu Cu Co Cu Cu Co, ×2, 13.58, +41.6
Cu Co Cu Cu Cu Cu Cu Cu Cu Co Cu Cu Co Co Cu Cu, ×2, 13.63, +33.4
Cu Co Cu Cu Cu Co Cu Co Co Cu Cu Cu Cu Cu Cu Cu, ×2, 13.72, +46.1
Cu Cu Cu Cu Cu Co Cu Cu Co Co Cu Cu Cu Cu Cu Co, ×2, 13.37, +48.0
Co Co Cu Cu Cu Cu Cu Cu Cu Cu Co Cu Cu Co Cu Cu, ×2, 13.68, +44.7
Co Cu Cu Cu Cu Cu Cu Cu Co Co Cu Cu Cu Cu Co Cu, ×2, 13.56, +32.0
Cu Cu Cu Cu Cu Co Cu Cu Cu Co Cu Cu Co Co Cu Cu, ×2, 13.72, +41.4
Cu Co Cu Cu Cu Co Cu Cu Cu Co Cu Cu Cu Co Cu Cu, ×2, 13.58, +39.8
Co Co Cu Cu Cu Cu Cu Cu Cu Cu Cu Cu Co Cu Cu Co, ×2, 13.68, +44.2
Co Co Cu Cu Cu Co Cu Cu Cu Cu Cu Cu Cu Co Cu Cu, ×2, 13.61, +32.3
Cu Co Cu Cu Cu Cu Cu Cu Co Co Cu Cu Cu Co Cu Cu, ×2, 13.62, +17.0
Cu Co Cu Cu Cu Cu Cu Cu Co Cu Cu Cu Co Co Cu Cu, P-1, ×1, 13.63, +33.4
Co Co Cu Cu Cu Co Cu Cu Cu Cu Cu Cu Cu Cu Co Cu, ×2, 13.64, +43.7
Co Cu Cu Cu Cu Co Cu Cu Cu Co Cu Cu Cu Co Cu Cu, ×1, 13.53, +41.2
Cu Co Cu Cu Cu Co Cu Co Cu Co Cu Cu Cu Cu Cu Cu, ×2, 13.63, +48.1
Cu Co Cu Cu Cu Cu Cu Cu Co Co Cu Cu Cu Cu Co Cu, ×2, 13.60, +34.6
Cu Cu Cu Cu Cu Cu Cu Cu Co Co Cu Cu Co Cu Co Cu, ×2, 13.59, +42.7
Cu Co Cu Cu Cu Cu Cu Co Co Co Cu Cu Cu Cu Cu Cu, ×2, 13.67, +32.0
Co Co Cu Cu Cu Cu Cu Cu Cu Co Cu Cu Cu Cu Cu Co, ×2, 13.63, +41.6
Cu Co Cu Cu Cu Co Cu Cu Cu Cu Cu Cu Co Co Cu Cu, ×2, 13.76, +36.4
Co Co Cu Cu Cu Co Cu Co Cu Cu Cu Cu Cu Cu Cu Cu, ×2, 13.64, +46.7
Co Co Cu Cu Cu Cu Cu Cu Co Cu Cu Cu Cu Cu Co Cu, ×2, 13.67, +32.0
Cu Co Cu Cu Cu Co Cu Cu Co Cu Cu Cu Cu Cu Cu Co, ×2, 13.66, +47.4
Cu Cu Cu Cu Co Co Cu Cu Cu Co Cu Cu Cu Co Cu Cu, ×2, 13.76, +36.4
Co Co Cu Cu Cu Cu Co Cu Cu Cu Cu Cu Cu Co Cu Cu, ×2, 13.65, +37.9
Co Co Cu Cu Co Cu Cu Cu Cu Cu Cu Cu Cu Cu Cu Co, ×2, 13.63, +43.7
Cu Co Cu Cu Cu Cu Co Cu Cu Co Cu Cu Cu Co Cu Cu, ×2, 13.59, +43.3
Cu Co Cu Cu Cu Cu Cu Cu Co Co Cu Co Cu Cu Cu Cu, ×2, 13.70, +45.0
Cu Co Cu Cu Co Cu Cu Cu Co Cu Cu Cu Cu Co Cu Cu, P-1, ×1, 13.57, +34.3
Cu Cu Cu Cu Co Cu Cu Cu Co Co Cu Cu Cu Cu Co Cu, ×2, 13.54, +43.4
Co Co Cu Cu Cu Co Cu Cu Cu Cu Cu Co Cu Cu Cu Cu, ×2, 13.67, +43.6
Co Cu Cu Cu Cu Cu Co Cu Cu Co Cu Cu Cu Co Cu Cu, ×2, 13.64, +35.3
Co Cu Cu Cu Co Cu Cu Cu Co Cu Cu Cu Cu Cu Co Cu, ×2, 13.62, +47.9
Cu Co Cu Cu Co Co Cu Cu Cu Cu Cu Cu Cu Co Cu Cu, ×2, 13.68, +43.8
Cu Cu Cu Cu Co Co Cu Cu Cu Cu Cu Cu Co Co Cu Cu, P-1, ×1, 13.86, +37.3

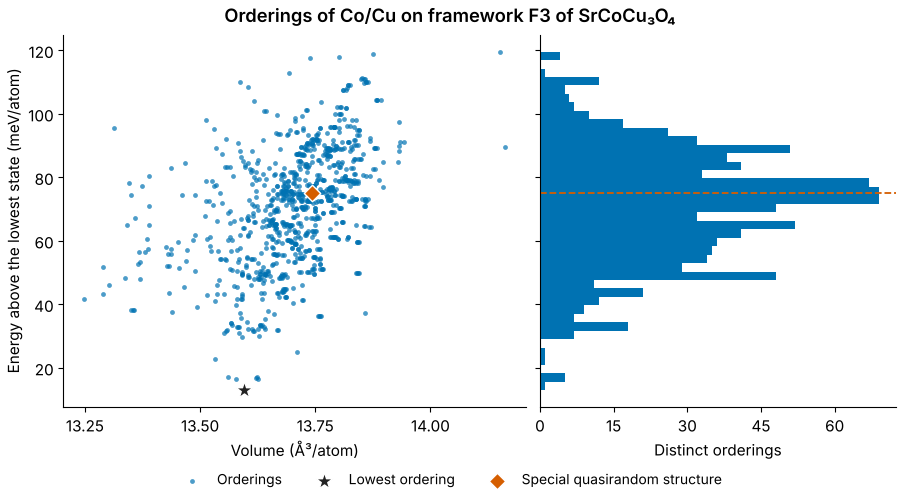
The 936 distinct orderings of Co/Cu in the 36-atom cell of framework F3 lie from +13.0 to +119.6 meV/atom once relaxed. The special quasirandom structure lies at +75.0. The mean over all arrangements is +70.7.
